# Photoelasticity: Er3Al4O4F13, polymorph S1

The nominal charges in Er3Al4O4F13 are Er +3, Al +3, O -2 and F -1.

The modes are from r²SCAN+rVV10, and the response to a field from r²SCAN, in our DFT code. The log of the vibrations tells of the 4f electrons.

A strain changes the refractive indices. The photoelastic tensor p is the slope of the inverse of ε∞ against the strain.

The relaxed cell was strained in each of the six ways, in both senses, with the atoms held at their fractional places. The stress in GPa, positive in tension, and the forces in eV/Å are from r²SCAN+rVV10 on a mesh of 6×4×4 k-points. ε∞ is from r²SCAN on a mesh of 4×3×3. Shears are engineering strains, and tensors are listed as xx, yy, zz, yz, xz and xy. Our DFT code returned:

```
strain xx +1%
stress 2.3557 1.1810 1.0955 -0.0435 0.1119 -0.1543
ε∞ 2.428418 2.537566 2.493166 0.004408 0.006061 0.019312
O1 0.01466 0.04853 -0.00714
O2 -0.01439 -0.02902 0.04574
O3 0.05873 -0.01632 -0.02746
O4 0.16639 -0.03467 0.03733
F1 -0.03590 0.00911 0.02686
F2 -0.07225 -0.06351 -0.02173
F3 -0.03177 -0.01460 0.02566
F4 0.04775 0.02407 -0.02128
F5 0.08609 -0.02201 -0.02116
F6 0.12789 0.00857 0.05542
F7 -0.09298 0.00413 0.02524
F8 -0.03679 -0.00455 -0.03187
F9 0.00246 0.01709 -0.04126
F10 -0.04213 0.05820 0.01088
F11 -0.08603 0.01534 0.03378
F12 0.04308 -0.00205 -0.00766
F13 0.06561 0.01785 -0.00819
Al1 -0.09469 -0.06030 0.05668
Al2 -0.01993 -0.02655 0.07146
Al3 0.08269 -0.04695 0.05199
Al4 -0.11447 0.08776 -0.11173
Er1 -0.05899 -0.02425 -0.05840
Er2 -0.01068 0.07184 -0.04716
Er3 0.01565 -0.01770 -0.03598

strain xx -1%
stress -2.3287 -1.0186 -0.9533 0.0364 -0.1203 0.1760
ε∞ 2.427306 2.547692 2.503808 0.002657 0.004732 0.019030
O1 -0.02219 -0.05235 0.01563
O2 0.02273 0.03261 -0.03539
O3 -0.06550 0.00540 0.03080
O4 -0.18354 0.05332 -0.03869
F1 0.04886 -0.01406 -0.02558
F2 0.06920 0.05913 0.02122
F3 0.02374 0.00920 -0.02358
F4 -0.04697 -0.02826 0.01562
F5 -0.07685 0.02352 0.01912
F6 -0.12707 -0.01046 -0.05575
F7 0.08793 -0.01041 -0.03188
F8 0.02871 0.00673 0.02565
F9 0.01017 -0.01259 0.02983
F10 0.03027 -0.05727 -0.00354
F11 0.10722 -0.03039 -0.01893
F12 -0.05710 0.00619 0.01603
F13 -0.07074 -0.01374 0.00228
Al1 0.09860 0.06749 -0.06253
Al2 0.02178 0.02605 -0.07401
Al3 -0.08766 0.04737 -0.05583
Al4 0.13536 -0.08695 0.12027
Er1 0.06086 0.02393 0.04301
Er2 0.00805 -0.06377 0.04108
Er3 -0.01586 0.01932 0.04517

strain yy +1%
stress 1.1487 2.9090 1.1742 -0.0146 -0.0107 0.1668
ε∞ 2.424442 2.543757 2.495929 0.003051 0.005675 0.018854
O1 -0.02817 -0.03927 0.02763
O2 -0.04277 -0.12582 0.01634
O3 -0.01440 -0.08750 0.01943
O4 0.00345 0.03490 -0.00530
F1 0.01411 0.02036 0.02039
F2 -0.05918 -0.16763 -0.01768
F3 -0.02975 -0.00346 0.00146
F4 0.01252 0.04212 0.00270
F5 0.03468 -0.01520 -0.06517
F6 0.03146 0.00790 0.03252
F7 -0.05433 -0.02858 0.01628
F8 -0.00166 -0.12241 -0.00679
F9 0.03553 0.01709 -0.05380
F10 -0.03542 0.11837 -0.00726
F11 -0.01303 0.01119 0.03092
F12 0.01300 -0.07219 -0.00164
F13 -0.00228 0.06393 -0.00354
Al1 0.00110 0.04991 -0.01840
Al2 0.01963 0.12872 -0.01037
Al3 0.05621 0.08093 -0.00468
Al4 0.04623 0.11094 -0.00416
Er1 0.04146 0.00505 -0.01954
Er2 0.03990 -0.02700 -0.03969
Er3 -0.06827 -0.00235 0.09035

strain yy -1%
stress -1.0519 -2.8859 -1.0317 -0.0002 0.0095 -0.2028
ε∞ 2.431248 2.541536 2.501032 0.004056 0.005112 0.019532
O1 0.03399 0.05416 -0.02467
O2 0.05851 0.14752 -0.00440
O3 0.01312 0.08292 -0.01844
O4 -0.00249 -0.03329 0.00733
F1 -0.00820 -0.02331 -0.01792
F2 0.05920 0.18341 0.01906
F3 0.02283 -0.00426 0.00029
F4 -0.01360 -0.05207 -0.00822
F5 -0.02422 0.00882 0.06497
F6 -0.02229 -0.01126 -0.03577
F7 0.04989 0.03139 -0.01882
F8 -0.01302 0.13985 -0.00583
F9 -0.03230 -0.01439 0.05058
F10 0.02124 -0.12405 0.01788
F11 0.02645 -0.02341 -0.01722
F12 -0.01697 0.07856 0.00463
F13 0.00620 -0.06726 -0.00070
Al1 -0.00271 -0.05313 0.02276
Al2 -0.02592 -0.14101 0.01380
Al3 -0.06031 -0.09275 0.00121
Al4 -0.04997 -0.12328 0.00125
Er1 -0.04754 -0.00397 0.00050
Er2 -0.04688 0.04002 0.03753
Er3 0.07498 0.00080 -0.08981

strain zz +1%
stress 1.0752 1.1890 3.0597 -0.0337 -0.0335 -0.0979
ε∞ 2.424159 2.540265 2.501280 0.003796 0.005283 0.019746
O1 -0.02675 0.07051 0.07200
O2 -0.00228 0.07321 -0.10051
O3 0.10102 0.01036 0.02667
O4 -0.03146 0.00121 -0.07368
F1 -0.01325 0.02666 0.02429
F2 -0.01035 -0.00545 -0.01142
F3 -0.03924 -0.02239 -0.00551
F4 0.03823 0.04287 -0.00962
F5 0.04261 0.00158 -0.08983
F6 0.03192 0.00176 0.10267
F7 -0.04595 -0.02211 0.03877
F8 -0.01569 -0.02113 -0.03908
F9 0.03162 -0.00486 -0.02237
F10 -0.03496 0.06745 0.02322
F11 0.02011 -0.03530 0.03482
F12 -0.00184 0.00733 0.09470
F13 -0.00717 0.03453 0.00123
Al1 0.00819 0.00344 0.04918
Al2 -0.04583 -0.05882 -0.17499
Al3 -0.07924 -0.06843 0.03333
Al4 0.08962 -0.17902 0.09248
Er1 -0.01672 0.02180 -0.09974
Er2 -0.05257 0.03250 0.01472
Er3 0.06000 0.02230 0.01866

strain zz -1%
stress -0.9743 -1.0166 -3.0847 0.0165 0.0295 0.0985
ε∞ 2.431518 2.545036 2.495744 0.003277 0.005529 0.018648
O1 0.02951 -0.07432 -0.07359
O2 0.01016 -0.08131 0.12461
O3 -0.12305 -0.03036 -0.02877
O4 0.03732 0.01266 0.08747
F1 0.01661 -0.02958 -0.02748
F2 0.00433 0.00092 0.01133
F3 0.03167 0.01490 0.01188
F4 -0.03808 -0.04355 0.00887
F5 -0.02585 -0.00238 0.09883
F6 -0.02519 -0.00753 -0.11794
F7 0.04166 0.01573 -0.05658
F8 0.00789 0.02237 0.03176
F9 -0.02192 0.01168 0.01019
F10 0.02538 -0.06552 -0.01438
F11 -0.00883 0.02640 -0.02150
F12 -0.00346 -0.00393 -0.09666
F13 0.00561 -0.03128 0.00042
Al1 -0.01297 -0.00088 -0.04408
Al2 0.04898 0.06268 0.18946
Al3 0.08564 0.06814 -0.03551
Al4 -0.09694 0.19948 -0.10653
Er1 0.01824 -0.02113 0.08483
Er2 0.05366 -0.02265 -0.02498
Er3 -0.06033 -0.02058 -0.01164

strain yz +2%
stress -0.0324 0.0470 -0.0042 2.0706 -0.1626 0.0426
ε∞ 2.429765 2.542306 2.498078 0.008773 0.004720 0.019751
O1 -0.10467 0.04126 0.11822
O2 0.07164 -0.04340 0.12278
O3 0.00825 0.01525 0.06503
O4 -0.06022 -0.03623 -0.04904
F1 0.00928 0.04002 0.05855
F2 -0.02632 -0.04366 -0.01768
F3 0.05039 0.00029 -0.01565
F4 -0.01621 0.01254 0.09229
F5 -0.00095 -0.10535 0.02163
F6 0.01446 0.09664 -0.00477
F7 -0.01828 0.06714 -0.04239
F8 0.00443 0.04950 -0.04389
F9 -0.03025 -0.05892 -0.04167
F10 -0.05188 -0.04455 0.14410
F11 -0.01861 0.01640 -0.04390
F12 -0.02620 -0.00569 0.00344
F13 0.03613 -0.00170 0.02247
Al1 0.16399 -0.02391 0.03828
Al2 -0.02335 -0.10231 -0.08353
Al3 -0.00391 0.07484 -0.05057
Al4 0.07365 0.02607 -0.35732
Er1 -0.17867 -0.06182 0.07765
Er2 0.11609 -0.04456 -0.01632
Er3 0.01123 0.13212 0.00228

strain yz -2%
stress 0.1280 0.0757 0.0977 -2.0766 0.1632 -0.0669
ε∞ 2.426128 2.543318 2.499248 -0.001668 0.006127 0.018566
O1 0.11229 -0.04896 -0.12317
O2 -0.05876 0.04286 -0.10210
O3 -0.01848 -0.03067 -0.06647
O4 0.06401 0.04480 0.05863
F1 -0.00299 -0.04199 -0.05724
F2 0.02122 0.04290 0.01699
F3 -0.05347 -0.00439 0.02309
F4 0.01428 -0.01664 -0.10003
F5 0.01392 0.10368 -0.01697
F6 -0.00788 -0.10338 -0.00142
F7 0.01607 -0.07290 0.03441
F8 -0.01178 -0.04152 0.03819
F9 0.03764 0.07039 0.03509
F10 0.03610 0.04498 -0.13163
F11 0.02500 -0.01779 0.05236
F12 0.02389 0.01153 -0.00164
F13 -0.03691 0.00247 -0.02635
Al1 -0.16552 0.01845 -0.03976
Al2 0.02669 0.09965 0.08654
Al3 0.00738 -0.07830 0.05544
Al4 -0.08313 0.00007 0.35500
Er1 0.16413 0.04916 -0.08647
Er2 -0.10448 0.06513 -0.00118
Er3 -0.01919 -0.13952 -0.00130

strain xz +2%
stress 0.2580 0.0592 -0.0311 -0.1642 2.0870 -0.1585
ε∞ 2.430199 2.543305 2.498328 0.003755 0.010616 0.018812
O1 -0.03321 -0.13915 -0.08273
O2 0.05108 0.06035 -0.04823
O3 -0.06051 0.01031 0.31276
O4 0.04728 -0.04128 -0.01620
F1 0.04719 -0.00766 -0.03924
F2 -0.05424 -0.02717 -0.00681
F3 0.05682 0.05340 -0.03247
F4 -0.01615 -0.02826 0.07445
F5 -0.02601 -0.02510 0.02439
F6 0.10391 -0.00383 0.02574
F7 0.06312 -0.00784 -0.08709
F8 -0.05179 -0.00422 -0.03508
F9 -0.03139 -0.05198 0.02765
F10 0.01291 -0.03326 -0.01764
F11 0.02076 -0.01767 0.00975
F12 -0.05621 -0.03247 0.02908
F13 -0.00282 0.05008 -0.00584
Al1 0.20732 0.18771 0.00967
Al2 0.12589 0.00183 -0.14743
Al3 0.18221 0.01209 -0.14605
Al4 -0.22814 0.09320 0.20752
Er1 -0.16669 -0.18318 -0.03543
Er2 -0.11671 0.08627 -0.17557
Er3 -0.07460 0.04782 0.15481

strain xz -2%
stress -0.2061 0.0995 0.0948 0.1616 -2.0967 0.1726
ε∞ 2.425676 2.542110 2.498919 0.003316 0.000207 0.019523
O1 0.02967 0.12717 0.08406
O2 -0.04977 -0.06442 0.05397
O3 0.04009 -0.02984 -0.30334
O4 -0.05057 0.05962 0.03139
F1 -0.04432 0.00552 0.04315
F2 0.04584 0.02319 0.00460
F3 -0.06043 -0.05482 0.03026
F4 0.01779 0.02618 -0.07741
F5 0.04242 0.02640 -0.02154
F6 -0.09920 0.00503 -0.02833
F7 -0.06395 0.00131 0.07614
F8 0.04914 0.00349 0.03159
F9 0.04218 0.05584 -0.04087
F10 -0.01343 0.03148 0.01422
F11 -0.01121 0.01247 -0.00213
F12 0.04596 0.03525 -0.02350
F13 -0.00344 -0.04489 0.00420
Al1 -0.20507 -0.18685 -0.02334
Al2 -0.12026 0.00229 0.14807
Al3 -0.17331 -0.01306 0.13278
Al4 0.23858 -0.07715 -0.19864
Er1 0.16687 0.18414 0.03294
Er2 0.12342 -0.09067 0.17460
Er3 0.05299 -0.03771 -0.14283

strain xy +2%
stress -0.3161 0.4079 -0.1307 0.0566 -0.1685 2.2529
ε∞ 2.429168 2.543062 2.498262 0.004652 0.005220 0.024752
O1 0.14048 -0.07683 -0.15207
O2 -0.06273 -0.13972 0.09937
O3 -0.02268 0.00491 0.00565
O4 -0.15154 0.05908 -0.05783
F1 0.05206 0.00157 -0.00423
F2 -0.11885 -0.11715 -0.03839
F3 -0.03304 -0.04964 0.04511
F4 0.07071 0.05036 -0.03979
F5 -0.03745 0.06543 0.00989
F6 0.02799 0.03647 0.01040
F7 0.01886 -0.09743 -0.02090
F8 -0.02599 0.05317 0.02025
F9 0.02881 0.04486 -0.04308
F10 0.10174 -0.02130 -0.01085
F11 0.09250 -0.07863 -0.04277
F12 -0.05278 0.02243 -0.00615
F13 0.03600 -0.03092 0.02097
Al1 -0.12713 -0.01699 0.17183
Al2 -0.03082 0.09265 -0.09461
Al3 -0.12514 0.13078 0.08237
Al4 0.13449 0.07591 0.10466
Er1 -0.04803 0.15399 -0.20270
Er2 0.19373 0.02647 0.11665
Er3 -0.06120 -0.18946 0.02623

strain xy -2%
stress 0.3442 -0.3306 0.2623 -0.0532 0.1623 -2.2555
ε∞ 2.426704 2.542467 2.498833 0.002401 0.005575 0.013618
O1 -0.13925 0.08143 0.15455
O2 0.07333 0.15111 -0.08863
O3 0.02236 -0.00824 -0.00460
O4 0.14664 -0.04600 0.06353
F1 -0.03937 -0.01386 0.00696
F2 0.11648 0.11425 0.04069
F3 0.02775 0.04626 -0.04908
F4 -0.07629 -0.05861 0.03695
F5 0.03755 -0.06046 -0.01221
F6 -0.02517 -0.03500 -0.01333
F7 -0.02013 0.09022 0.01470
F8 0.01935 -0.04538 -0.02737
F9 -0.02101 -0.04972 0.03497
F10 -0.11661 0.01901 0.01923
F11 -0.06940 0.06468 0.05370
F12 0.04957 -0.01755 0.01229
F13 -0.03494 0.02660 -0.02661
Al1 0.12478 0.02753 -0.17202
Al2 0.02551 -0.09194 0.09082
Al3 0.11245 -0.13475 -0.08604
Al4 -0.12902 -0.07978 -0.10151
Er1 0.04223 -0.14083 0.19612
Er2 -0.19807 -0.03415 -0.11909
Er3 0.07127 0.19518 -0.02404
```

For the strain xx, ε∞ xx has the slope (2.428418 − 2.427306)/0.02 = 0.0556. The slope of the inverse is −ε∞⁻¹ (slope) ε∞⁻¹. Here and for the indices, ε∞ is the unstrained one of the permittivity's run, from a mesh of 4×3×3, whose xx, yy, zz, yz, xz and xy are 2.4277, 2.5425, 2.4984, 0.0035, 0.0054, 0.0192. With the light's pairs xx, yy, zz, yz, xz and xy as rows and the strains as columns, and averaged over the symmetry, p with the atoms held is:

```
-0.009   0.058   0.063  -0.015  -0.019  -0.010
 0.078  -0.017   0.037   0.004  -0.005  -0.002
 0.085   0.041  -0.044   0.005   0.003   0.002
-0.014   0.008  -0.004  -0.041  -0.001  -0.009
-0.011  -0.005   0.002   0.006  -0.043   0.002
-0.003   0.005  -0.010  -0.005   0.003  -0.045
```

The strain's forces shift the atoms by the inverse of the force constants times those forces, and the Raman tensors turn the shifts into a further change of ε∞, 4π/V times their product. That adds:

```
 0.108   0.076   0.090   0.029  -0.002   0.026
 0.054   0.053   0.035   0.025   0.017  -0.002
 0.090   0.076   0.108   0.006  -0.009   0.021
 0.004   0.001   0.006   0.012   0.003  -0.005
 0.008   0.008   0.004   0.017   0.023  -0.005
-0.008  -0.006  -0.002  -0.011   0.013   0.010
```

So the whole tensor is:

```
 0.099   0.134   0.153   0.014  -0.021   0.017
 0.132   0.035   0.072   0.029   0.012  -0.004
 0.175   0.117   0.063   0.011  -0.007   0.023
-0.010   0.009   0.002  -0.029   0.002  -0.014
-0.003   0.003   0.006   0.023  -0.020  -0.003
-0.011  -0.001  -0.011  -0.015   0.016  -0.035
```

The strain xx was repeated from a mesh of 6×4×4, which returned these values of ε∞ for its two senses:

```
2.428791 2.537775 2.493292 0.004495 0.006154 0.019404
2.427705 2.547898 2.503935 0.002744 0.004826 0.019124
```

Its largest entry is p₃₁ = 0.175. The tests of the frequencies move the ions' part by up to 0.0007, and the Raman tensors' error by up to 0.0025. That repeat moves its column by up to 0.0002. In quadrature, and rounded up, that is ±0.003. The cutoff and the size of the strains weren't tested.

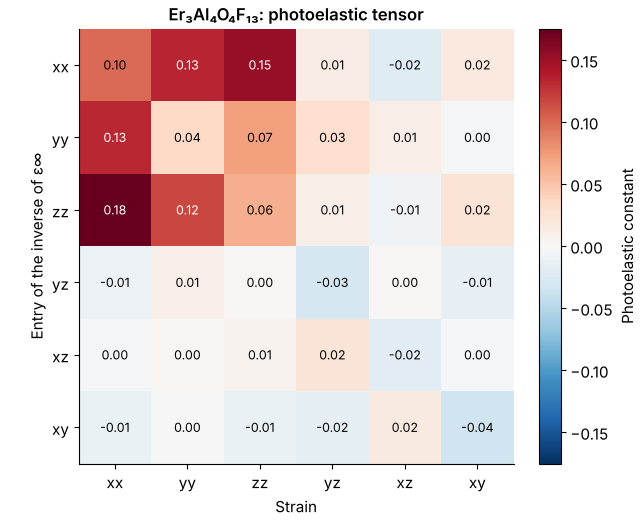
The photoelastic constants of polymorph S1 of Er3Al4O4F13, with the atoms free: the change of each entry of the inverse of ε∞ for each strain.

The same stresses and forces give the elastic constants in GPa, with the atoms free:

```
132.2   73.7   63.0  -16.0   10.1  -26.9
 73.7  192.1   87.4   -2.8    0.8    7.1
 63.0   87.4  200.2  -12.1    6.1  -11.2
-16.0   -2.8  -12.1   47.2  -16.6    5.5
 10.1    0.8    6.1  -16.6   51.4   -3.4
-26.9    7.1  -11.2    5.5   -3.4   59.5
```

Their inverse gives the strains for a pressure of 1 GPa as -0.6426, -0.1457, -0.2667, -0.2383, 0.0643, -0.2971%. Through p, ε∞ then changes by 0.00783, 0.00737 and 0.00976 along x, y and z, and over 2n that is 0.00251, 0.00231 and 0.00309 in the index for each GPa.

Sound bends light in proportion to n⁶p²/ρv³. The density ρ is 5754 kg/m³, and the speed v of a compression along each axis, taken as √(C/ρ) with that axis's own constant, is 4793, 5777 and 5899 m/s. With the light's polarisation as rows and the sound's direction as columns, the figures in 10⁻¹⁵ s³/kg are:

```
0.22  0.23  0.28
0.45  0.02  0.07
0.76  0.19  0.05
```

That leaves out the coupling to shear waves along an axis of low symmetry.

The error bars are numerical, and rounded up. They leave out the functional's own error, which is usually the larger, and all effects of temperature.

These are this log's own runs. The modes and the unstrained crystal's tensors are from those of the earlier logs, whose wall times name their builds.

```
Our DFT code, r²SCAN+rVV10, the stress and forces of a strained cell: 24 atoms (P1 at rest), 6×4×4 k-points, 500 eV, 9 s (median of 12 runs) on one NVIDIA H100 GPU
Our DFT code, r²SCAN, ε∞ of a strained cell: 24 atoms (P1 at rest), 4×3×3 k-points, 500 eV, 23 s (median of 12 runs) on one NVIDIA H100 GPU
Our DFT code, r²SCAN, ε∞ of a strained cell, from a finer mesh: 24 atoms (P1 at rest), 6×4×4 k-points, 500 eV, 50 s (median of 2 runs) on one NVIDIA H100 GPU
```
